# Inelastic neutron scattering: Zr2Ti2Mn3Fe2Sn3F44, polymorph F2

The nominal charges in Zr2Ti2Mn3Fe2Sn3F44 are Zr +4, Ti +4, Mn +4, Fe +2, Sn +4 and F -1.

The phonons here are calculated in the learned interatomic potential that was used for the structure search.

A neutron that creates a phonon loses that phonon's energy, so the scattering at each momentum transfer Q maps the spectrum. For one mode of angular frequency ω and eigenvector e, the strength is |Σ b·exp(−Q·U·Q/2)·(Q·e)/√m|²·(n + 1)·ħ/(2ω). Σ runs over the primitive cell's N atoms, b is the natural element's coherent scattering length in pymatgen's table, U the atom's mean square displacement, m its mass and n the mode's occupation. The dynamical matrix is taken at Q with the atoms' positions in its phases, so e already holds the phase factor through which the atoms interfere. S(Q, E) is the sum of the strengths in an energy bin, averaged over the directions of Q, and divided by N and by the bin's width. Modes under 0.1 THz are left out.

Polymorph F2 is an ensemble of orderings. This covers ordering F2-70 (P1, 56 atoms), ordering F2-1 (P1, 56 atoms) and ordering F2-190 (P1, 56 atoms), which stand for 79%, 16% and 5% of its weight at 300 K, each for itself and for any uncalculated orderings that are assigned to it.

## Ordering F2-70

The phonons are the learned potential's, from a supercell of 448 atoms. In each of 40 shells of Q, 0.25 1/Å thick, 100 vectors were drawn at random. The table gives S(Q, E) in thousandths of fm² per meV and atom, averaged over ranges of Q in 1/Å. Empty rows are skipped. Below the optical modes the scattering comes from few of the vectors, and is the least sure. Warming fills the low modes, but its thermal factor also weakens every one-phonon line, so the warm spectrum can lie under the cold one at high energies.

| Energy (meV) | 20 K, Q 0 to 2 | 20 K, Q 2 to 4 | 20 K, Q 4 to 6 | 20 K, Q 6 to 8 | 20 K, Q 8 to 10 | 300 K, Q 2 to 10 |
| --- | --- | --- | --- | --- | --- | --- |
| 0.0 to 2.5 | 0.3 | 4.9 | 16.0 | 36.6 | 26.2 | 145.2 |
| 2.5 to 5.0 | 0.6 | 12.0 | 21.0 | 43.7 | 53.2 | 131.0 |
| 5.0 to 7.5 | 1.7 | 30.9 | 72.2 | 134.9 | 184.3 | 276.1 |
| 7.5 to 10.0 | 1.9 | 40.4 | 98.4 | 163.4 | 230.6 | 263.8 |
| 10.0 to 12.5 | 2.0 | 40.4 | 99.4 | 167.8 | 236.2 | 213.4 |
| 12.5 to 15.1 | 2.0 | 38.3 | 91.0 | 156.8 | 216.2 | 167.4 |
| 15.1 to 17.6 | 2.0 | 34.0 | 78.5 | 136.4 | 198.4 | 133.3 |
| 17.6 to 20.1 | 2.0 | 28.6 | 69.3 | 114.3 | 167.4 | 103.8 |
| 20.1 to 22.6 | 2.1 | 26.6 | 62.5 | 112.2 | 153.4 | 90.0 |
| 22.6 to 25.1 | 1.7 | 19.0 | 46.2 | 82.4 | 122.9 | 64.1 |
| 25.1 to 27.6 | 2.2 | 22.5 | 55.2 | 99.0 | 139.5 | 71.0 |
| 27.6 to 30.1 | 2.4 | 18.9 | 46.9 | 83.2 | 118.1 | 57.4 |
| 30.1 to 32.6 | 2.2 | 14.1 | 34.5 | 62.9 | 88.6 | 41.2 |
| 32.6 to 35.1 | 2.2 | 11.9 | 29.9 | 54.4 | 80.4 | 34.9 |
| 35.1 to 37.6 | 3.2 | 14.4 | 37.7 | 68.3 | 95.2 | 41.7 |
| 37.6 to 40.1 | 3.3 | 12.8 | 33.0 | 60.6 | 87.2 | 36.5 |
| 40.1 to 42.7 | 3.0 | 10.8 | 28.6 | 52.5 | 78.2 | 32.0 |
| 42.7 to 45.2 | 1.8 | 7.3 | 19.7 | 34.2 | 54.2 | 22.2 |
| 45.2 to 47.7 | 1.0 | 5.4 | 14.0 | 24.9 | 37.3 | 15.9 |
| 47.7 to 50.2 | 0.5 | 2.4 | 6.6 | 11.7 | 17.7 | 7.4 |
| 50.2 to 52.7 | 0.5 | 3.3 | 9.5 | 15.7 | 23.7 | 9.9 |
| 52.7 to 55.2 | 0.2 | 1.9 | 5.1 | 8.9 | 12.4 | 5.4 |
| 55.2 to 57.7 | 0.5 | 4.6 | 11.9 | 21.1 | 31.3 | 13.0 |
| 57.7 to 60.2 | 0.3 | 2.6 | 7.7 | 13.4 | 20.3 | 8.2 |
| 60.2 to 62.7 | 0.6 | 3.6 | 9.9 | 16.9 | 24.6 | 10.2 |
| 62.7 to 65.2 | 0.5 | 3.3 | 9.2 | 15.8 | 23.6 | 9.4 |
| 65.2 to 67.7 | 0.5 | 3.6 | 9.8 | 17.8 | 25.2 | 10.0 |
| 67.7 to 70.3 | 0.4 | 2.5 | 6.3 | 11.5 | 16.2 | 6.5 |
| 70.3 to 72.8 | 0.6 | 2.7 | 7.3 | 12.9 | 19.0 | 7.4 |
| 72.8 to 75.3 | 0.5 | 2.2 | 5.6 | 10.6 | 16.2 | 6.0 |
| 75.3 to 77.8 | 0.4 | 1.5 | 4.2 | 7.3 | 11.2 | 4.2 |
| 77.8 to 80.3 | 0.5 | 1.9 | 5.1 | 9.3 | 14.4 | 5.2 |
| 80.3 to 82.8 | 0.7 | 2.5 | 6.8 | 12.4 | 18.9 | 6.9 |
| 82.8 to 85.3 | 0.6 | 2.1 | 5.9 | 10.2 | 16.6 | 5.6 |
| 85.3 to 87.8 | 0.2 | 0.7 | 1.9 | 3.1 | 5.0 | 1.7 |
| 87.8 to 90.3 | 0.3 | 1.1 | 3.3 | 5.9 | 8.7 | 2.9 |
| 90.3 to 92.8 | 0.2 | 1.1 | 3.4 | 5.6 | 8.2 | 2.7 |
| 92.8 to 95.4 | 0.1 | 0.7 | 1.8 | 3.2 | 4.9 | 1.6 |
| 95.4 to 97.9 | 0.1 | 0.4 | 1.3 | 2.2 | 3.4 | 1.0 |

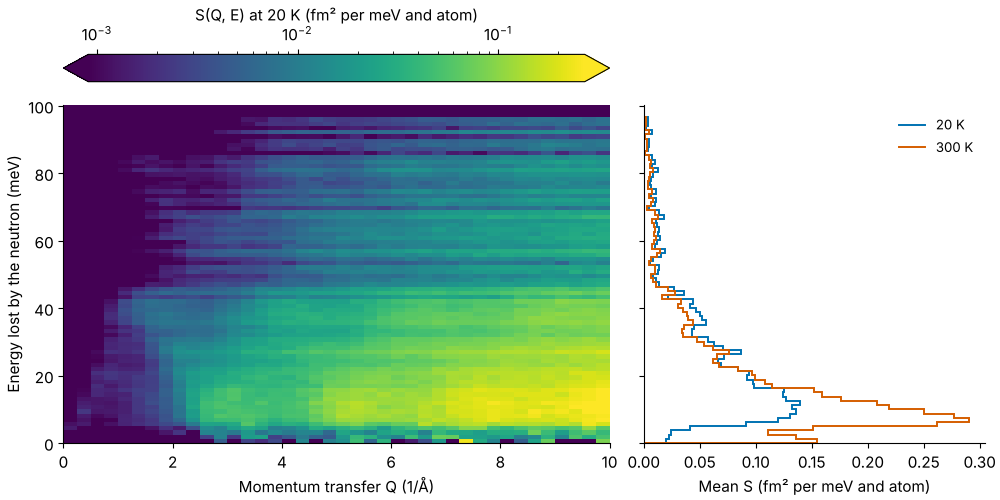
The coherent one-phonon scattering by a powder of ordering F2-70 at 20 K (left, on a logarithmic scale), and its mean over Q from 2 to 10 1/Å at two temperatures (right). The speckle comes from sampling 100 vectors in each shell of Q.

These are the peaks of the mean spectrum at 20 K. A peak is a bin, 1.25 meV wide, that stands over three combined standard errors above the dip between it and any higher one. The search starts after the first bin that lies wholly above 0.1 THz, and at most the ten highest are listed.

| Energy (meV) | THz | S (fm² per meV and atom) | Standard error of S over ten batches of directions |
| --- | --- | --- | --- |
| 11.9 | 2.88 | 0.1398 | ±0.0019 |
| 27.0 | 6.52 | 0.0864 | ±0.0006 |
| 35.8 | 8.65 | 0.0558 | ±0.0007 |
| 42.0 | 10.16 | 0.0439 | ±0.0005 |
| 44.5 | 10.77 | 0.0358 | ±0.0004 |
| 52.1 | 12.59 | 0.0133 | ±0.0003 |
| 57.1 | 13.80 | 0.0192 | ±0.0003 |
| 60.8 | 14.71 | 0.0147 | ±0.0003 |
| 67.1 | 16.23 | 0.0176 | ±0.0002 |
| 80.9 | 19.57 | 0.0126 | ±0.0002 |

## Ordering F2-1

The phonons are the learned potential's, from a supercell of 448 atoms. In each of 40 shells of Q, 0.25 1/Å thick, 100 vectors were drawn at random. The table gives S(Q, E) in thousandths of fm² per meV and atom, averaged over ranges of Q in 1/Å. Empty rows are skipped. Below the optical modes the scattering comes from few of the vectors, and is the least sure. Warming fills the low modes, but its thermal factor also weakens every one-phonon line, so the warm spectrum can lie under the cold one at high energies.

| Energy (meV) | 20 K, Q 0 to 2 | 20 K, Q 2 to 4 | 20 K, Q 4 to 6 | 20 K, Q 6 to 8 | 20 K, Q 8 to 10 | 300 K, Q 2 to 10 |
| --- | --- | --- | --- | --- | --- | --- |
| 0.0 to 2.5 | 0.3 | 4.7 | 21.2 | 27.8 | 30.0 | 140.0 |
| 2.5 to 5.1 | 0.7 | 14.0 | 24.0 | 48.9 | 61.2 | 147.9 |
| 5.1 to 7.6 | 1.6 | 29.3 | 69.9 | 132.3 | 176.3 | 265.3 |
| 7.6 to 10.1 | 2.0 | 42.1 | 102.1 | 168.2 | 240.5 | 271.2 |
| 10.1 to 12.6 | 1.9 | 40.5 | 98.4 | 170.2 | 236.6 | 210.6 |
| 12.6 to 15.2 | 2.0 | 36.7 | 90.1 | 153.0 | 215.6 | 162.7 |
| 15.2 to 17.7 | 2.1 | 35.0 | 80.0 | 137.7 | 195.0 | 132.5 |
| 17.7 to 20.2 | 2.0 | 28.0 | 69.6 | 115.4 | 166.2 | 102.9 |
| 20.2 to 22.8 | 2.1 | 26.1 | 60.4 | 108.3 | 150.9 | 86.8 |
| 22.8 to 25.3 | 1.7 | 18.8 | 45.1 | 81.8 | 119.0 | 61.9 |
| 25.3 to 27.8 | 2.4 | 22.5 | 55.6 | 98.3 | 138.8 | 70.1 |
| 27.8 to 30.3 | 2.3 | 18.4 | 45.0 | 82.0 | 115.5 | 55.6 |
| 30.3 to 32.9 | 2.1 | 13.4 | 33.2 | 60.2 | 87.1 | 39.5 |
| 32.9 to 35.4 | 2.6 | 13.8 | 35.4 | 62.9 | 92.3 | 40.3 |
| 35.4 to 37.9 | 3.1 | 12.9 | 33.1 | 61.2 | 85.2 | 36.6 |
| 37.9 to 40.5 | 3.1 | 12.3 | 31.9 | 56.7 | 83.6 | 34.7 |
| 40.5 to 43.0 | 3.0 | 11.2 | 29.4 | 54.1 | 81.3 | 33.0 |
| 43.0 to 45.5 | 1.7 | 7.0 | 19.2 | 33.3 | 52.1 | 21.5 |
| 45.5 to 48.1 | 0.9 | 4.1 | 11.2 | 19.4 | 30.2 | 12.6 |
| 48.1 to 50.6 | 0.5 | 2.3 | 6.7 | 11.3 | 16.4 | 7.1 |
| 50.6 to 53.1 | 0.4 | 2.9 | 8.3 | 14.2 | 20.4 | 8.7 |
| 53.1 to 55.6 | 0.3 | 2.4 | 6.2 | 11.8 | 17.1 | 7.1 |
| 55.6 to 58.2 | 0.4 | 4.0 | 10.8 | 19.1 | 28.1 | 11.6 |
| 58.2 to 60.7 | 0.4 | 3.0 | 8.3 | 13.9 | 20.6 | 8.5 |
| 60.7 to 63.2 | 0.6 | 4.1 | 11.2 | 19.6 | 28.5 | 11.7 |
| 63.2 to 65.8 | 0.4 | 3.0 | 8.1 | 13.8 | 21.1 | 8.3 |
| 65.8 to 68.3 | 0.5 | 3.5 | 9.4 | 17.2 | 24.6 | 9.6 |
| 68.3 to 70.8 | 0.4 | 2.4 | 5.8 | 10.8 | 15.2 | 6.0 |
| 70.8 to 73.3 | 0.6 | 2.5 | 7.0 | 12.1 | 16.6 | 6.7 |
| 73.3 to 75.9 | 0.5 | 2.0 | 5.3 | 10.3 | 15.3 | 5.7 |
| 75.9 to 78.4 | 0.5 | 2.1 | 5.8 | 9.9 | 16.3 | 5.8 |
| 78.4 to 80.9 | 0.5 | 1.8 | 5.1 | 8.8 | 13.6 | 5.0 |
| 80.9 to 83.5 | 0.7 | 2.5 | 6.8 | 13.0 | 19.7 | 7.0 |
| 83.5 to 86.0 | 0.5 | 1.6 | 4.7 | 7.9 | 12.9 | 4.4 |
| 86.0 to 88.5 | 0.3 | 1.0 | 2.7 | 4.9 | 7.9 | 2.6 |
| 88.5 to 91.0 | 0.2 | 0.8 | 2.2 | 3.7 | 5.5 | 1.8 |
| 91.0 to 93.6 | 0.2 | 1.1 | 3.5 | 5.7 | 8.3 | 2.7 |
| 93.6 to 96.1 | 0.1 | 0.6 | 1.5 | 2.9 | 4.4 | 1.4 |
| 96.1 to 98.6 | 0.1 | 0.5 | 1.3 | 2.2 | 3.3 | 1.1 |

These are the peaks of the mean spectrum at 20 K. A peak is a bin, 1.26 meV wide, that stands over three combined standard errors above the dip between it and any higher one. The search starts after the first bin that lies wholly above 0.1 THz, and at most the ten highest are listed.

| Energy (meV) | THz | S (fm² per meV and atom) | Standard error of S over ten batches of directions |
| --- | --- | --- | --- |
| 12.0 | 2.90 | 0.1395 | ±0.0014 |
| 20.9 | 5.05 | 0.0971 | ±0.0010 |
| 25.9 | 6.27 | 0.0789 | ±0.0007 |
| 34.8 | 8.41 | 0.0512 | ±0.0006 |
| 41.1 | 9.94 | 0.0498 | ±0.0005 |
| 44.9 | 10.85 | 0.0301 | ±0.0004 |
| 51.2 | 12.38 | 0.0140 | ±0.0004 |
| 56.3 | 13.61 | 0.0176 | ±0.0002 |
| 61.3 | 14.83 | 0.0165 | ±0.0002 |
| 66.4 | 16.05 | 0.0164 | ±0.0003 |

## Ordering F2-190

The phonons are the learned potential's, from a supercell of 3360 atoms. In each of 40 shells of Q, 0.25 1/Å thick, 100 vectors were drawn at random. The table gives S(Q, E) in thousandths of fm² per meV and atom, averaged over ranges of Q in 1/Å. Empty rows are skipped. Below the optical modes the scattering comes from few of the vectors, and is the least sure. Warming fills the low modes, but its thermal factor also weakens every one-phonon line, so the warm spectrum can lie under the cold one at high energies.

| Energy (meV) | 20 K, Q 0 to 2 | 20 K, Q 2 to 4 | 20 K, Q 4 to 6 | 20 K, Q 6 to 8 | 20 K, Q 8 to 10 | 300 K, Q 2 to 10 |
| --- | --- | --- | --- | --- | --- | --- |
| 0.0 to 2.6 | 0.6 | 3.1 | 17.8 | 24.7 | 30.9 | 123.9 |
| 2.6 to 5.2 | 1.0 | 15.4 | 33.2 | 57.1 | 69.0 | 166.8 |
| 5.2 to 7.8 | 1.9 | 34.5 | 83.8 | 152.6 | 204.0 | 295.7 |
| 7.8 to 10.5 | 2.6 | 48.3 | 120.2 | 200.4 | 278.2 | 299.8 |
| 10.5 to 13.1 | 2.3 | 41.7 | 102.9 | 173.1 | 242.9 | 208.0 |
| 13.1 to 15.7 | 2.6 | 41.1 | 102.8 | 169.2 | 238.8 | 173.7 |
| 15.7 to 18.3 | 2.2 | 33.4 | 80.3 | 143.9 | 196.3 | 127.2 |
| 18.3 to 20.9 | 2.1 | 26.4 | 62.7 | 113.9 | 153.6 | 92.8 |
| 20.9 to 23.5 | 2.2 | 25.4 | 61.1 | 104.3 | 147.5 | 82.2 |
| 23.5 to 26.1 | 2.6 | 23.3 | 57.9 | 100.2 | 139.8 | 73.3 |
| 26.1 to 28.7 | 2.4 | 18.3 | 45.4 | 80.7 | 113.2 | 56.0 |
| 28.7 to 31.4 | 2.4 | 15.2 | 37.3 | 68.3 | 98.3 | 44.9 |
| 31.4 to 34.0 | 2.5 | 13.3 | 34.0 | 60.4 | 88.9 | 38.5 |
| 34.0 to 36.6 | 3.7 | 16.6 | 41.7 | 76.3 | 112.9 | 46.5 |
| 36.6 to 39.2 | 3.1 | 13.2 | 33.2 | 59.6 | 88.1 | 35.9 |
| 39.2 to 41.8 | 2.3 | 8.5 | 22.4 | 41.5 | 62.4 | 24.7 |
| 41.8 to 44.4 | 1.5 | 6.0 | 15.4 | 28.5 | 42.1 | 17.2 |
| 44.4 to 47.0 | 1.0 | 3.7 | 10.3 | 17.5 | 29.0 | 11.6 |
| 47.0 to 49.6 | 0.3 | 1.6 | 4.6 | 7.9 | 11.8 | 4.9 |
| 49.6 to 52.3 | 0.4 | 2.5 | 6.7 | 12.4 | 17.8 | 7.3 |
| 52.3 to 54.9 | 0.4 | 2.7 | 7.2 | 11.8 | 17.8 | 7.4 |
| 54.9 to 57.5 | 0.3 | 2.2 | 6.2 | 10.1 | 15.3 | 6.3 |
| 57.5 to 60.1 | 0.2 | 1.8 | 5.5 | 9.8 | 14.5 | 5.8 |
| 60.1 to 62.7 | 0.6 | 5.5 | 14.5 | 25.6 | 36.9 | 14.9 |
| 62.7 to 65.3 | 0.5 | 4.1 | 10.5 | 19.0 | 28.2 | 11.2 |
| 65.3 to 67.9 | 0.3 | 1.9 | 5.2 | 9.3 | 13.6 | 5.3 |
| 67.9 to 70.5 | 0.5 | 2.5 | 6.7 | 12.0 | 17.6 | 6.9 |
| 70.5 to 73.2 | 0.5 | 2.6 | 6.8 | 12.0 | 17.5 | 6.7 |
| 73.2 to 75.8 | 0.6 | 2.6 | 6.8 | 11.8 | 17.9 | 6.7 |
| 75.8 to 78.4 | 0.5 | 2.1 | 6.0 | 10.1 | 16.2 | 5.8 |
| 78.4 to 81.0 | 0.5 | 1.9 | 5.2 | 8.9 | 13.4 | 4.9 |
| 81.0 to 83.6 | 0.6 | 2.1 | 5.8 | 10.7 | 15.8 | 5.6 |
| 83.6 to 86.2 | 0.8 | 2.8 | 7.8 | 14.0 | 21.5 | 7.3 |
| 86.2 to 88.8 | 0.4 | 2.0 | 4.7 | 9.0 | 14.0 | 4.3 |
| 88.8 to 91.4 | 0.2 | 0.9 | 2.2 | 4.1 | 6.0 | 2.0 |
| 91.4 to 94.1 | 0.1 | 0.7 | 1.8 | 2.9 | 4.8 | 1.5 |
| 96.7 to 99.3 | 0.1 | 0.5 | 1.3 | 2.3 | 3.6 | 1.1 |
| 99.3 to 101.9 | 0.1 | 0.5 | 1.3 | 2.4 | 3.5 | 1.1 |

These are the peaks of the mean spectrum at 20 K. A peak is a bin, 1.31 meV wide, that stands over three combined standard errors above the dip between it and any higher one. The search starts after the first bin that lies wholly above 0.1 THz, and at most the ten highest are listed.

| Energy (meV) | THz | S (fm² per meV and atom) | Standard error of S over ten batches of directions |
| --- | --- | --- | --- |
| 9.8 | 2.37 | 0.1749 | ±0.0023 |
| 15.0 | 3.63 | 0.1435 | ±0.0024 |
| 35.9 | 8.69 | 0.0620 | ±0.0006 |
| 51.6 | 12.48 | 0.0146 | ±0.0003 |
| 62.0 | 15.00 | 0.0286 | ±0.0002 |
| 69.9 | 16.90 | 0.0121 | ±0.0002 |
| 72.5 | 17.53 | 0.0103 | ±0.0002 |
| 75.1 | 18.16 | 0.0109 | ±0.0002 |
| 81.6 | 19.74 | 0.0098 | ±0.0002 |
| 85.6 | 20.69 | 0.0116 | ±0.0002 |

## Limits

As a test, six supercells were drawn from the harmonic phonons' own distribution of displacements, with zero-point motion. This is the rms force that the harmonic constants miss in them, as a share of the whole, at the first of 100, 300 and 600 K where it passes 40%. A large share need not shift an element's mean frequency much.

| T (K) | All atoms of ordering F2-70 | F | Mn | Ti | Fe | Zr | Sn |
| --- | --- | --- | --- | --- | --- | --- | --- |
| 600 | 41% | 40% | 36% | 42% | 36% | 45% | 49% |

| T (K) | All atoms of ordering F2-1 | F | Ti | Mn | Fe | Zr | Sn |
| --- | --- | --- | --- | --- | --- | --- | --- |
| 600 | 40% | 39% | 43% | 36% | 37% | 32% | 46% |

| T (K) | All atoms of ordering F2-190 | F | Ti | Mn | Fe | Zr | Sn |
| --- | --- | --- | --- | --- | --- | --- | --- |
| 300 | 28% | 27% | 28% | 24% | 41% | 26% | 30% |

The bars cover the sampling alone. Incoherent scattering, absorption, scattering by several phonons and the modes' widths are left out, as is which Q and E an instrument can reach. With the force constants interpolated between the supercell's own wave vectors, ordering F2-70 has imaginary modes down to 0.29i THz, which are left out of any sum that meets them. At q = (0, 0, 1/4) in the conventional cell's reciprocal axes, interpolation gives 0.29i THz, and a supercell that holds that wave vector gives 0.59 THz. So that mode is an artefact of the interpolation. With the force constants interpolated between the supercell's own wave vectors, ordering F2-1 has imaginary modes down to 0.24i THz, which are left out of any sum that meets them. At q = (0, 0, 1/5) in the conventional cell's reciprocal axes, interpolation gives 0.24i THz, and a supercell that holds that wave vector gives 0.47 THz. So that mode is an artefact of the interpolation. With the force constants interpolated between the supercell's own wave vectors, ordering F2-190 has imaginary modes down to 0.23i THz, which are left out of any sum that meets them. At q = (0, 0, 1/6) in the conventional cell's reciprocal axes, interpolation gives 0.23i THz, and a supercell that holds that wave vector gives 0.34 THz. So that mode is an artefact of the interpolation. In ordering F2-70 41% of the rms force at 600 K isn't harmonic, so its values at that temperature and above are rough. For Sn in ordering F2-1 46% of the rms force isn't harmonic at 600 K, so that element's motion is rough from there. For Fe in ordering F2-190 41% of the rms force isn't harmonic at 300 K, so that element's motion is rough from there. No separate long-range electric term is added to the phonons, so the splitting of longitudinal from transverse optical modes is missing at Γ and rough near it. The potential has no spins, and magnetic scattering is left out.
